# The vibrations of Cr2Se2O7

The nominal charges in Cr2Se2O7 are Cr +3, Se +4 and O -2. These are the harmonic vibrations of its low states, in a learned interatomic potential.

## S1, at 0.0 meV/atom

Harmonic phonons, in a supercell of 66 atoms: the mean frequency is 12.23 THz and the highest 26.71 THz.
At Γ, in THz: 0.00 0.00 0.00 2.84 3.19 3.63 4.05 4.32 4.33 4.79 5.01 5.19 5.50 5.51 5.88 5.90 6.26 6.69 6.79 7.04 7.83 8.22 8.46 8.49 8.77 8.83 9.22 9.59 9.70 9.74 10.36 10.49 10.56 11.03 11.27 11.55 12.02 12.29 12.57 12.96 13.75 14.33 14.37 14.97 15.89 15.94 16.01 16.41 16.90 17.13 17.40 18.05 19.02 19.66 19.66 20.12 20.84 21.90 22.43 23.33 23.58 23.64 25.64 25.87 26.01 26.04
At the few wave vectors tested for instability, no mode lies below 0.3i THz.
The zero-point energy is 75.9 meV/atom. The vibrational free energy is 51.9 meV/atom at 300 K and -140.2 at 900 K, with entropies of 2.09 and 4.95 k per atom.

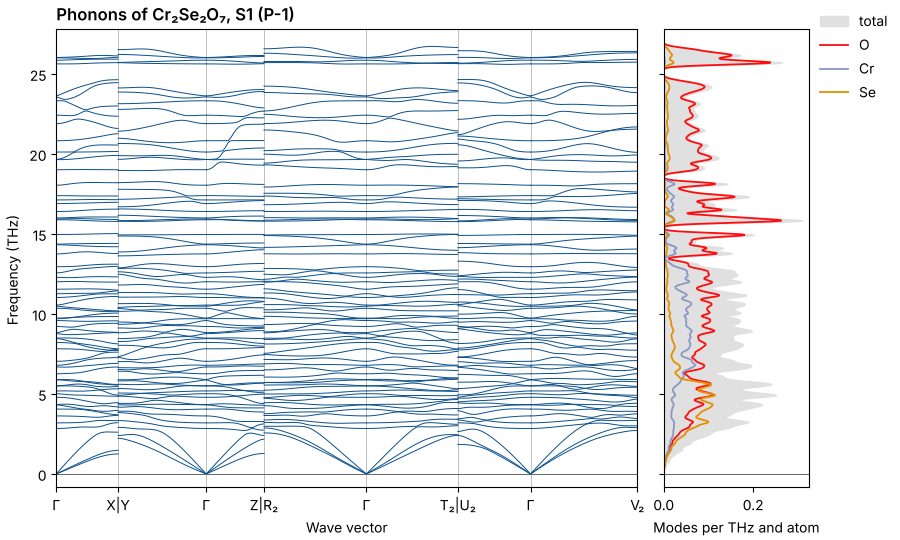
The phonon dispersion of S1, the lowest state, and its density of states by element, from finite displacements in a supercell of 1408 atoms in the learned potential, with no splitting of longitudinal and transverse optical modes at Γ. No branch is imaginary. The top tenth of the frequency range, which ends near 26.8 THz, is 89% O by kinetic energy, and the lowest 15% of the modes are 49% Se and 36% O.

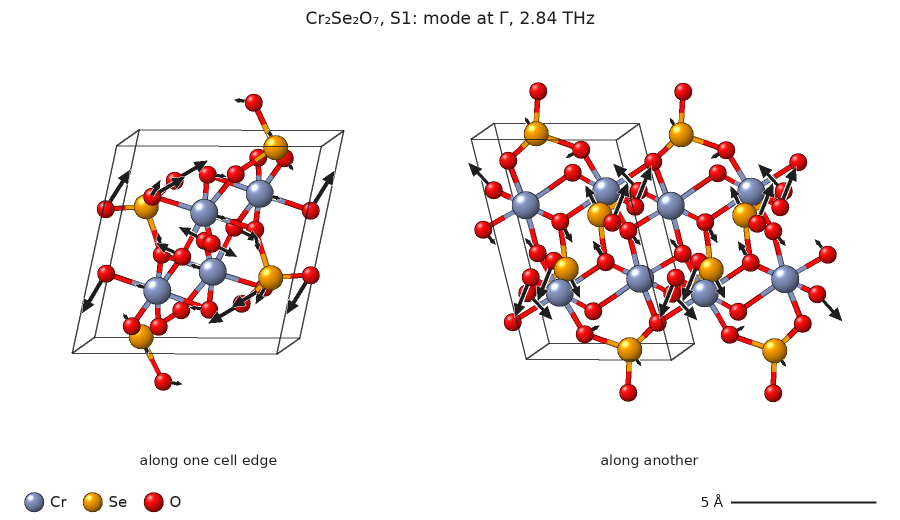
The lowest optical mode at Γ, in S1: 2.84 THz (95 cm⁻¹). By kinetic energy it is 54% O and 37% Se. The arrows give the atoms' displacements, much enlarged and seen along two edges of the cell. Those under 15% of the largest are left out.

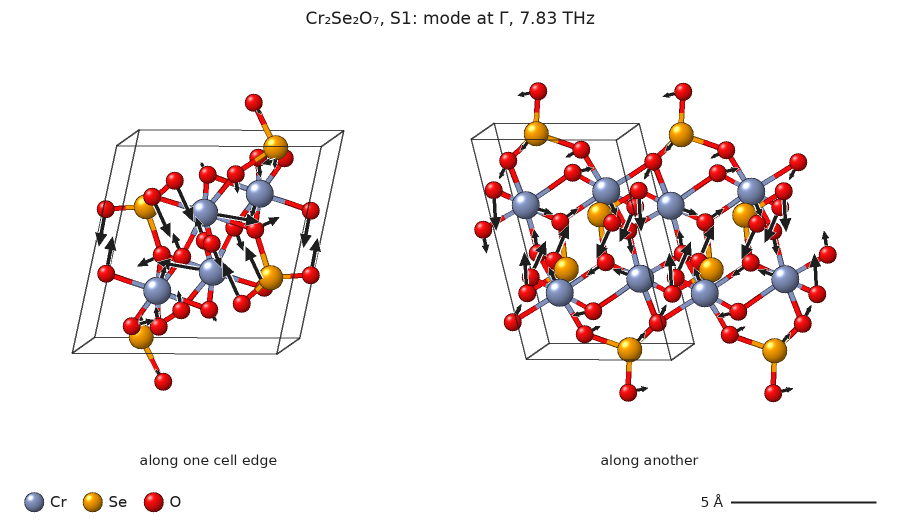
The mode at Γ in which Cr carries most of the motion, in S1: 7.83 THz (261 cm⁻¹). By kinetic energy it is 61% Cr and 32% O. The arrows give the atoms' displacements, much enlarged and seen along two edges of the cell. Those under 15% of the largest are left out.

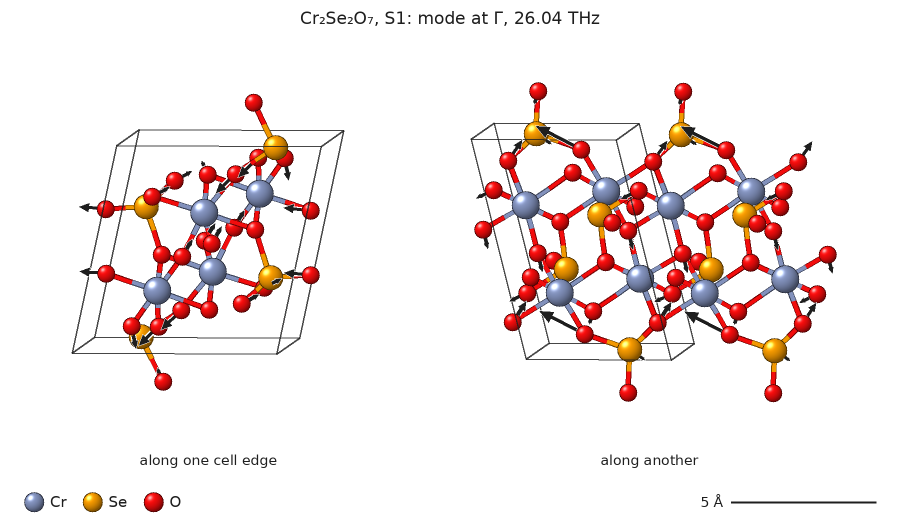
The highest mode at Γ, in S1: 26.04 THz (868 cm⁻¹). By kinetic energy it is 89% O and 10% Se. The arrows give the atoms' displacements, much enlarged and seen along two edges of the cell. Those under 15% of the largest are left out.

## S2, at +6.6 meV/atom

Harmonic phonons, in a supercell of 44 atoms: the mean frequency is 12.20 THz and the highest 26.36 THz.
At Γ, in THz: 0.00 0.00 0.00 2.89 3.17 3.77 3.86 4.06 4.26 4.70 4.88 5.28 5.38 5.66 6.03 6.16 6.39 6.98 7.05 7.46 7.82 8.07 8.12 8.34 8.66 8.89 8.97 9.41 9.56 9.85 10.34 10.78 11.18 11.34 12.01 12.04 12.48 12.62 12.90 13.16 13.72 14.02 14.66 15.22 15.53 15.70 16.00 16.14 16.69 17.25 17.59 18.08 18.45 19.68 20.20 20.40 20.85 21.22 22.14 22.87 23.25 23.91 24.83 25.22 25.45 26.24
This small supercell only interpolates most wave vectors, so imaginary modes in it are weak evidence of instability. They came out at q = (0, 0.5, 0.5), 0.81i THz.
The zero-point energy is 75.7 meV/atom. The vibrational free energy is 51.1 meV/atom at 300 K and -142.1 at 900 K, with entropies of 2.12 and 4.97 k per atom.

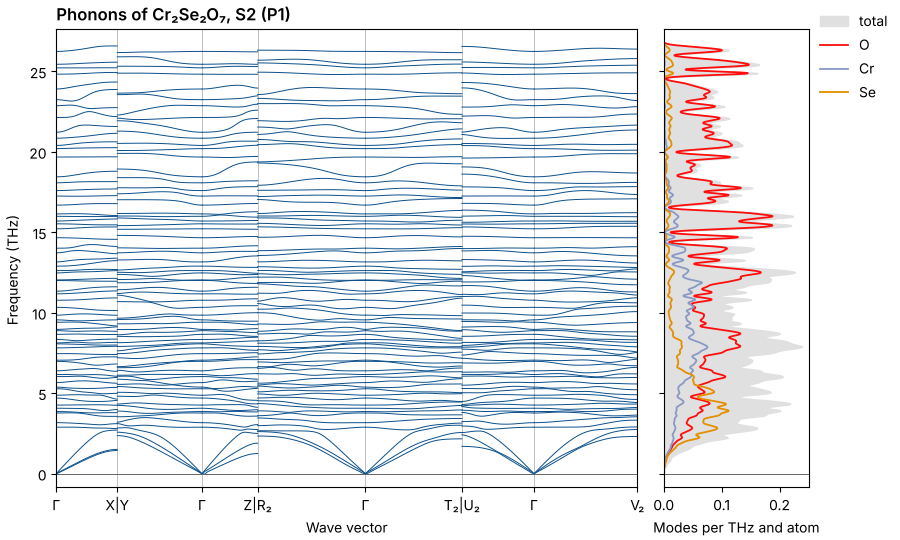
The phonon dispersion of S2, at +6.6 meV/atom, and its density of states by element, from finite displacements in a supercell of 704 atoms in the learned potential, with no splitting of longitudinal and transverse optical modes at Γ. No branch is imaginary by more than 0.1i THz. The search's smaller supercell had given 0.81i THz at q = (0, 0.5, 0.5), which this one doesn't bear out. The top tenth of the frequency range, which ends near 26.6 THz, is 89% O by kinetic energy, and the lowest 15% of the modes are 52% Se, 33% O and 15% Cr.

## S3, at +9.3 meV/atom

Harmonic phonons, in a supercell of 44 atoms: the mean frequency is 12.22 THz and the highest 26.05 THz.
At Γ, in THz: 0.00 0.00 0.00 3.08 3.12 3.70 3.72 3.78 4.31 4.61 4.69 5.26 5.40 5.40 5.82 6.34 6.48 7.02 7.15 7.26 7.38 8.18 8.50 8.79 9.11 9.29 9.48 9.63 9.79 10.11 10.66 10.90 10.91 11.10 11.30 11.69 11.80 12.31 12.82 12.93 13.03 13.46 13.94 14.73 15.26 15.72 16.00 16.03 16.83 16.98 17.37 18.68 20.00 20.20 20.49 21.23 21.59 21.70 22.12 22.88 22.90 24.19 25.29 25.40 25.64 25.88
At the few wave vectors tested for instability, no mode lies below 0.3i THz.
The zero-point energy is 75.8 meV/atom. The vibrational free energy is 51.5 meV/atom at 300 K and -141.4 at 900 K, with entropies of 2.11 and 4.96 k per atom.

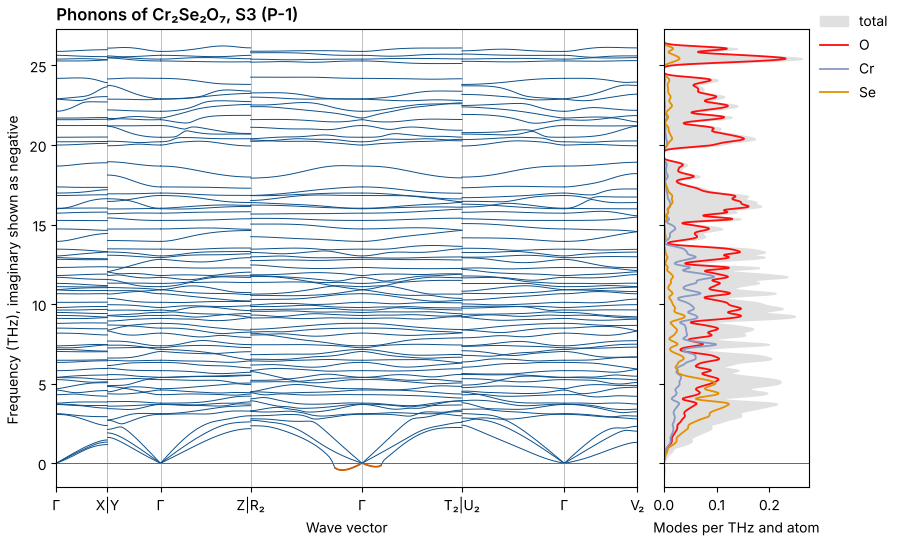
The phonon dispersion of S3, at +9.3 meV/atom, and its density of states by element, from finite displacements in a supercell of 352 atoms in the learned potential, with no splitting of longitudinal and transverse optical modes at Γ. A branch dips to 0.43i THz, but only where it is interpolated: at the wave vectors that the supercell holds, none is imaginary. The top tenth of the frequency range, which ends near 26.2 THz, is 87% O by kinetic energy, and the lowest 15% of the modes are 54% Se, 30% O and 16% Cr.
